# The orderings of Si3SnGeO9 on framework F1

The nominal charges in Si3SnGeO9 are Si +4, Sn +2, Ge +4 and O -2. This lists ways in which its elements can be arranged on one framework, each relaxed, atoms and cell together. These energies come from a learned interatomic potential, not from DFT, and are for static structures at zero pressure.

Framework F1 was taken from state S1. In its cell of 56 atoms, Si and Ge share sites, which gives 1820 arrangements. With the shared sites taken as alike it has space group P-1, and 4 symmetry operations map the cell on itself. Symmetry leaves 476 distinct ones, and all were relaxed.

The mean cell, in Å and degrees: a 4.973, b 8.302, c 19.726, α 95.0, β 92.7, γ 92.5
Its other atoms, in fractional coordinates:
Sn 0.685 0.573 0.745
Sn 0.312 0.428 0.254
Sn 0.684 0.077 0.244
Sn 0.315 0.923 0.755
O 0.011 0.781 0.601
O 0.502 0.318 0.445
O 0.353 0.003 0.421
O 0.521 0.279 0.632
O 0.155 0.185 0.526
O 0.840 0.813 0.474
O 0.988 0.218 0.397
O 0.499 0.684 0.556
O 0.652 0.996 0.578
O 0.479 0.719 0.367
O 0.983 0.808 0.346
O 0.015 0.192 0.654
O 0.132 0.473 0.598
O 0.870 0.527 0.402
O 0.604 0.296 0.311
O 0.391 0.703 0.689
O 0.626 0.040 0.715
O 0.373 0.959 0.284
O 0.003 0.279 0.101
O 0.510 0.811 0.945
O 0.348 0.501 0.923
O 0.528 0.784 0.132
O 0.163 0.689 0.026
O 0.836 0.311 0.974
O 0.999 0.720 0.899
O 0.488 0.189 0.056
O 0.655 0.500 0.077
O 0.476 0.217 0.868
O 0.978 0.306 0.847
O 0.023 0.694 0.154
O 0.136 0.975 0.098
O 0.866 0.027 0.903
O 0.613 0.794 0.811
O 0.386 0.206 0.188
O 0.630 0.541 0.215
O 0.369 0.459 0.785
The shared sites:
1 0.300 0.877 0.352
2 0.700 0.122 0.647
3 0.261 0.660 0.610
4 0.738 0.341 0.389
5 0.207 0.284 0.602
6 0.792 0.716 0.398
7 0.250 0.182 0.448
8 0.750 0.818 0.552
9 0.296 0.375 0.853
10 0.706 0.625 0.147
11 0.256 0.162 0.110
12 0.744 0.839 0.890
13 0.213 0.787 0.102
14 0.788 0.214 0.898
15 0.256 0.681 0.949
16 0.745 0.319 0.052

Each line gives the elements on the shared sites in that order, the space group before relaxing if it isn't P1, the number of arrangements that symmetry makes the same as this one, the relaxed volume in Å³/atom, and the energy in meV per atom above the lowest state of Si3SnGeO9 that the search found. These are the 100 lowest of the 476, in no order.

Ge Si Si Ge Si Si Si Si Si Si Ge Si Si Si Ge Si, ×4, 14.47, +1.6
Ge Si Si Ge Si Si Si Si Ge Si Si Si Si Si Ge Si, ×4, 14.51, +1.5
Ge Ge Si Si Si Si Si Si Si Ge Si Si Si Si Ge Si, ×4, 14.52, +1.4
Si Si Si Ge Si Si Si Si Si Ge Ge Si Si Si Ge Si, ×4, 14.47, +1.5
Si Si Si Ge Si Si Si Si Ge Ge Si Si Si Si Ge Si, ×4, 14.50, +1.6
Si Si Ge Ge Si Si Si Si Ge Si Si Ge Si Si Si Si, ×4, 14.50, +0.8
Si Si Ge Ge Si Si Ge Si Si Si Si Si Si Si Ge Si, ×4, 14.47, +1.4
Si Si Ge Ge Si Si Si Si Si Si Ge Ge Si Si Si Si, P-1, ×1, 14.48, +0.5
Si Si Si Ge Ge Si Ge Ge Si Si Si Si Si Si Si Si, ×4, 14.42, +1.6
Ge Si Si Ge Si Si Si Si Ge Si Si Ge Si Si Si Si, ×2, 14.52, +0.9
Ge Si Si Ge Si Si Ge Si Si Si Si Si Si Si Ge Si, ×4, 14.49, +1.4
Si Si Si Ge Si Si Ge Si Si Si Ge Si Si Si Si Ge, P-1, ×2, 14.50, +1.4
Si Si Si Ge Si Si Si Si Si Si Si Ge Si Si Ge Ge, ×4, 14.46, +1.3
Si Si Ge Ge Si Si Si Si Si Si Ge Si Si Si Ge Si, ×4, 14.46, +1.5
Si Si Ge Ge Si Si Si Si Ge Si Si Si Si Si Ge Si, ×4, 14.48, +1.4
Si Ge Si Ge Si Si Si Si Ge Si Si Ge Si Si Si Si, ×4, 14.51, +1.5
Si Ge Ge Si Si Si Si Si Si Ge Si Si Si Si Ge Si, ×4, 14.50, +1.5
Si Si Si Si Si Si Si Si Si Si Ge Ge Si Si Ge Ge, P-1, ×2, 14.46, 0.0
Si Ge Si Ge Si Si Ge Ge Si Si Si Si Si Si Si Si, ×4, 14.48, +1.3
Si Ge Ge Ge Si Si Si Si Si Si Si Si Si Si Ge Si, ×4, 14.49, +1.5
Si Si Si Ge Si Si Ge Si Ge Si Si Si Si Si Ge Si, ×4, 14.49, +1.7
Si Ge Si Si Si Si Si Si Si Si Si Ge Si Si Ge Ge, ×4, 14.46, +1.2
Si Ge Ge Si Si Si Si Si Ge Si Si Si Si Ge Si Si, ×4, 14.48, +1.6
Si Ge Ge Ge Si Si Si Ge Si Si Si Si Si Si Si Si, ×4, 14.50, +0.8
Ge Ge Si Si Si Si Ge Ge Si Si Si Si Si Si Si Si, P-1, ×2, 14.46, +1.2
Si Ge Ge Si Si Si Si Si Ge Si Si Si Si Si Ge Si, ×4, 14.53, +1.3
Si Ge Ge Si Si Si Si Si Si Si Ge Si Si Si Ge Si, ×4, 14.48, +1.6
Ge Ge Si Ge Si Si Si Si Si Si Si Ge Si Si Si Si, ×4, 14.51, +1.5
Ge Si Ge Ge Si Si Si Si Si Si Si Si Si Si Ge Si, ×4, 14.48, +1.5
Si Si Ge Ge Si Si Si Si Si Ge Si Si Si Si Ge Si, ×4, 14.48, +1.4
Ge Ge Si Si Si Si Si Si Ge Si Si Si Si Si Ge Si, ×4, 14.54, +1.4
Si Ge Ge Ge Si Si Si Si Si Si Si Ge Si Si Si Si, ×4, 14.50, +1.1
Ge Ge Si Si Si Si Si Si Si Si Ge Si Si Si Ge Si, ×4, 14.48, +1.6
Si Ge Si Si Si Si Si Si Ge Ge Si Si Si Si Ge Si, ×4, 14.54, +1.3
Ge Si Si Ge Si Si Si Si Si Ge Si Si Si Si Ge Si, ×4, 14.50, +1.4
Si Ge Si Si Si Si Si Si Si Ge Ge Si Si Si Ge Si, ×4, 14.49, +1.4
Si Ge Ge Si Si Si Si Si Ge Si Si Ge Si Si Si Si, P-1, ×2, 14.52, +0.8
Ge Ge Si Si Si Si Si Si Ge Si Si Si Si Ge Si Si, ×4, 14.50, +1.7
Si Ge Ge Si Si Si Ge Ge Si Si Si Si Si Si Si Si, ×4, 14.47, +0.7
Ge Ge Si Ge Si Si Si Ge Si Si Si Si Si Si Si Si, ×4, 14.50, +1.6
Ge Si Ge Ge Si Si Si Si Ge Si Si Si Si Si Si Si, ×4, 14.51, +1.0
Ge Ge Si Ge Si Si Ge Si Si Si Si Si Si Si Si Si, ×4, 14.54, +0.9
Si Si Ge Ge Si Si Si Si Ge Ge Si Si Si Si Si Si, P-1, ×2, 14.50, +0.8
Si Ge Ge Si Si Si Si Ge Si Si Si Si Si Si Ge Si, ×4, 14.50, +1.5
Si Si Ge Ge Si Si Si Si Si Si Si Si Si Si Ge Ge, P-1, ×2, 14.44, +1.4
Si Ge Si Ge Si Si Ge Si Si Ge Si Si Si Si Si Si, ×4, 14.52, +1.6
Si Ge Ge Ge Si Si Si Si Si Si Ge Si Si Si Si Si, ×4, 14.50, +1.0
Si Si Si Ge Si Si Si Si Si Si Ge Ge Si Si Ge Si, ×4, 14.49, +1.0
Ge Ge Si Si Si Si Ge Si Si Si Ge Si Si Si Si Si, ×4, 14.49, +1.6
Si Ge Si Ge Ge Si Si Si Ge Si Si Si Si Si Si Si, ×4, 14.48, +1.7
Ge Ge Si Si Si Si Si Si Si Si Si Ge Si Si Ge Si, ×4, 14.53, +1.2
Ge Ge Si Si Si Si Ge Si Ge Si Si Si Si Si Si Si, ×4, 14.53, +1.4
Si Si Ge Ge Ge Si Ge Si Si Si Si Si Si Si Si Si, ×4, 14.46, +1.5
Si Si Si Ge Si Si Si Si Ge Si Si Ge Si Si Ge Si, ×4, 14.50, +1.1
Si Si Si Ge Si Si Ge Si Ge Si Ge Si Si Si Si Si, ×4, 14.51, +1.7
Si Ge Ge Ge Si Si Si Si Ge Si Si Si Si Si Si Si, ×4, 14.51, +0.9
Si Si Si Ge Si Si Ge Ge Si Si Si Si Si Si Ge Si, ×4, 14.44, +1.7
Si Ge Ge Si Si Si Ge Si Si Si Ge Si Si Si Si Si, ×4, 14.48, +1.6
Si Ge Ge Si Si Si Si Si Si Si Si Ge Si Si Ge Si, ×4, 14.51, +1.1
Ge Ge Si Ge Si Si Si Si Si Si Ge Si Si Si Si Si, ×4, 14.52, +1.4
Ge Ge Si Ge Si Si Si Si Ge Si Si Si Si Si Si Si, ×4, 14.56, +1.2
Si Ge Ge Si Si Si Ge Si Ge Si Si Si Si Si Si Si, ×4, 14.49, +1.4
Si Ge Si Ge Si Si Si Si Ge Ge Si Si Si Si Si Si, ×4, 14.56, +1.6
Ge Si Si Si Si Si Si Si Ge Si Si Si Si Si Ge Ge, ×4, 14.47, +1.5
Si Si Ge Ge Ge Si Si Si Si Si Ge Si Si Si Si Si, ×4, 14.46, +1.7
Si Si Si Ge Si Si Ge Si Si Si Si Ge Si Si Ge Si, ×2, 14.50, +1.5
Si Ge Ge Ge Si Si Ge Si Si Si Si Si Si Si Si Si, ×4, 14.50, +0.7
Si Si Ge Ge Ge Si Si Si Ge Si Si Si Si Si Si Si, ×4, 14.46, +1.5
Si Ge Si Si Si Si Si Si Ge Si Si Si Si Si Ge Ge, ×4, 14.47, +1.4
Si Ge Si Si Si Si Si Si Si Si Ge Si Si Si Ge Ge, ×4, 14.47, +1.1
Si Ge Ge Ge Ge Si Si Si Si Si Si Si Si Si Si Si, ×4, 14.48, +1.0
Si Si Ge Ge Si Si Ge Si Ge Si Si Si Si Si Si Si, ×4, 14.49, +0.8
Si Si Ge Ge Si Si Ge Si Si Si Ge Si Si Si Si Si, ×4, 14.49, +0.9
Si Si Ge Ge Si Si Si Si Si Si Si Ge Si Si Ge Si, ×4, 14.49, +1.0
Si Si Ge Ge Si Ge Ge Si Si Si Si Si Si Si Si Si, ×4, 14.45, +1.1
Si Ge Si Si Si Si Si Si Ge Si Si Si Si Ge Ge Si, ×4, 14.47, +1.6
Si Ge Ge Si Ge Si Si Si Ge Si Si Si Si Si Si Si, ×4, 14.49, +1.5
Ge Si Si Ge Si Si Si Si Ge Si Ge Si Si Si Si Si, ×4, 14.52, +1.6
Si Si Si Ge Si Si Si Si Si Si Ge Si Si Si Ge Ge, ×4, 14.46, +1.2
Ge Ge Si Si Si Si Si Si Si Si Si Si Si Si Ge Ge, P-1, ×2, 14.46, +1.5
Ge Si Si Ge Si Ge Si Si Ge Si Si Si Si Si Si Si, ×4, 14.49, +1.7
Si Si Si Ge Si Si Si Si Ge Si Si Si Si Si Ge Ge, ×4, 14.46, +1.6
Ge Ge Si Si Si Si Si Si Ge Ge Si Si Si Si Si Si, P-1, ×1, 14.58, +1.0
Si Ge Si Ge Si Si Ge Si Si Si Ge Si Si Si Si Si, ×4, 14.51, +1.5
Ge Ge Ge Si Si Si Si Si Ge Si Si Si Si Si Si Si, ×4, 14.56, +1.3
Si Ge Si Ge Si Si Ge Si Ge Si Si Si Si Si Si Si, ×4, 14.53, +1.4
Si Si Ge Ge Si Si Si Si Ge Si Ge Si Si Si Si Si, ×4, 14.50, +1.4
Si Si Si Si Si Si Ge Si Si Si Ge Si Si Si Ge Ge, ×4, 14.43, +1.7
Si Ge Ge Si Si Si Si Si Si Si Si Si Si Si Ge Ge, ×4, 14.45, +1.5
Si Ge Ge Si Si Si Si Si Ge Ge Si Si Si Si Si Si, ×4, 14.54, +0.9
Si Si Ge Ge Si Si Si Ge Si Si Si Si Si Si Ge Si, ×4, 14.47, +1.4
Si Si Ge Ge Si Ge Si Si Ge Si Si Si Si Si Si Si, ×4, 14.47, +1.6
Ge Si Si Ge Si Si Ge Si Ge Si Si Si Si Si Si Si, ×4, 14.53, +0.9
Si Ge Si Si Si Si Si Si Ge Si Si Ge Si Si Ge Si, ×4, 14.54, +0.8
Ge Ge Si Ge Ge Si Si Si Si Si Si Si Si Si Si Si, ×4, 14.50, +1.6
Si Ge Si Si Si Si Si Si Si Si Ge Ge Si Si Ge Si, ×4, 14.50, +0.8
Ge Ge Ge Ge Si Si Si Si Si Si Si Si Si Si Si Si, P-1, ×2, 14.52, +0.9
Ge Si Si Ge Si Si Ge Si Si Si Ge Si Si Si Si Si, ×4, 14.51, +1.1
Ge Si Si Ge Si Si Si Si Si Si Si Ge Si Si Ge Si, ×4, 14.51, +1.2
Ge Si Si Ge Si Ge Ge Si Si Si Si Si Si Si Si Si, ×4, 14.48, +1.1

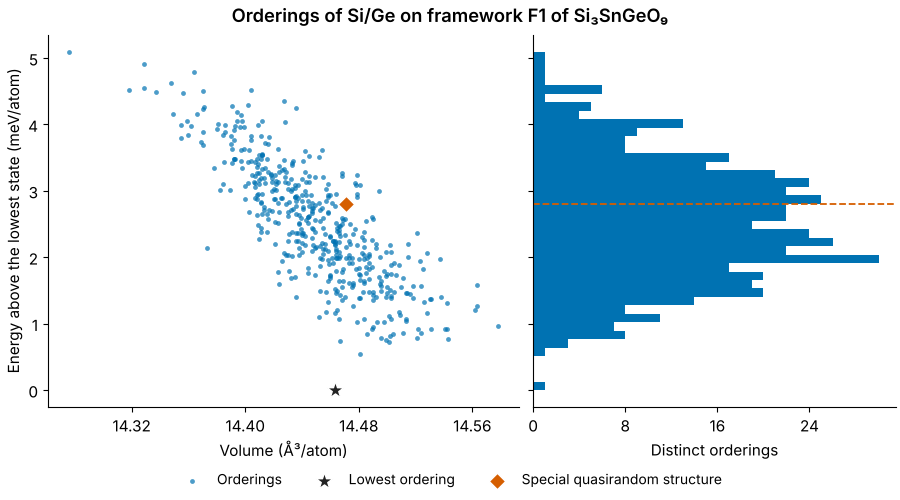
The 476 distinct orderings of Si/Ge in the 56-atom cell of framework F1 lie from 0.0 to +5.1 meV/atom once relaxed. The special quasirandom structure lies at +2.8. The mean over all arrangements is +2.5.
